# The orderings of Na5Zn3CuSi3Se3Cl18 on framework F2

The nominal charges in Na5Zn3CuSi3Se3Cl18 are Na +1, Zn +2, Cu +1, Si +4, Se -2 and Cl -1. This lists ways in which its elements can be arranged on one framework, each relaxed, atoms and cell together. These energies come from a learned interatomic potential, not from DFT, and are for static structures at zero pressure.

Framework F2 was taken from state S2. In its cell of 33 atoms, Na and Cu share sites, which gives 6 arrangements. With the shared sites taken as alike it has space group P1, and 1 symmetry operations map the cell on itself. Symmetry leaves 6 distinct ones, and all were relaxed. In 2 the atoms left the framework as they relaxed.

The mean cell, in Å and degrees: a 6.628, b 11.781, c 11.627, α 92.1, β 100.6, γ 96.6
Its other atoms, in fractional coordinates:
Zn 0.794 0.474 0.296
Zn 0.133 0.143 0.980
Zn 0.273 0.637 0.831
Si 0.134 0.842 0.625
Si 0.771 0.256 0.499
Si 0.025 0.928 0.181
Se 0.045 0.935 0.995
Se 0.984 0.699 0.706
Se 0.647 0.280 0.313
Cl 0.059 0.205 0.523
Cl 0.372 0.801 0.548
Cl 0.924 0.902 0.503
Cl 0.265 0.980 0.736
Cl 0.758 0.974 0.218
Cl 0.263 0.020 0.293
Cl 0.036 0.760 0.225
Cl 0.683 0.508 0.102
Cl 0.657 0.620 0.381
Cl 0.145 0.497 0.350
Cl 0.489 0.771 0.957
Cl 0.483 0.530 0.749
Cl 0.117 0.530 0.960
Cl 0.905 0.177 0.820
Cl 0.043 0.257 0.120
Cl 0.474 0.180 0.981
Cl 0.582 0.133 0.557
Cl 0.806 0.400 0.607
The shared sites:
1 0.776 0.348 0.943
2 0.642 0.006 0.923
3 0.517 0.576 0.554
4 0.836 0.680 0.960
5 0.372 0.612 0.166
6 0.235 0.292 0.324

Each line gives the elements on the shared sites in that order, the space group before relaxing if it isn't P1, the number of arrangements that symmetry makes the same as this one, the relaxed volume in Å³/atom, and the energy in meV per atom above the lowest state of Na5Zn3CuSi3Se3Cl18 that the search found. 

Na Cu Na Na Na Na, ×1, 26.61, +11.7
Na Na Na Na Cu Na, ×1, 27.19, +18.8
Na Na Na Cu Na Na, ×1, 26.08, +5.8, left the framework
Na Na Na Na Na Cu, ×1, 26.56, +3.6
Na Na Cu Na Na Na, ×1, 26.95, +16.9, left the framework
Cu Na Na Na Na Na, ×1, 26.89, +22.8

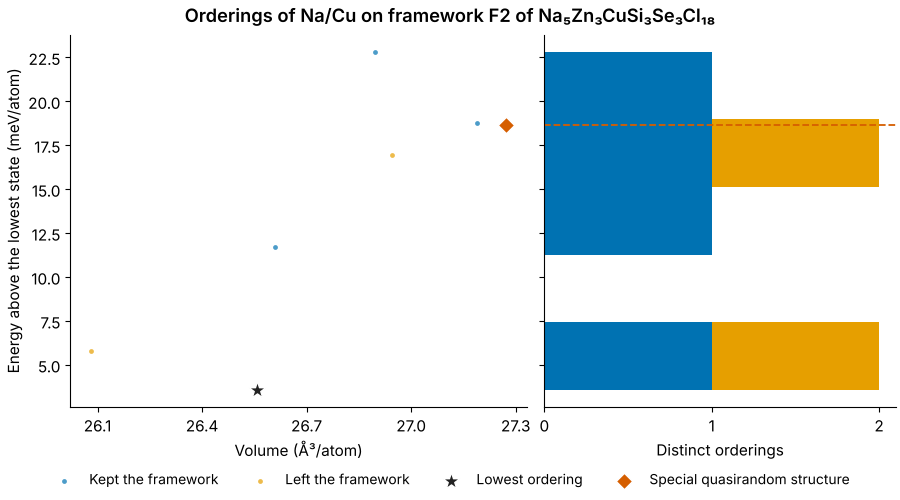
The 6 distinct orderings of Na/Cu in the 33-atom cell of framework F2 lie from +3.6 to +22.8 meV/atom once relaxed. The special quasirandom structure lies at +18.7. The mean over all arrangements is +13.3. In 2 the atoms left the framework.
